# The orderings of Be6Si2SeCl24 on framework F3

The nominal charges in Be6Si2SeCl24 are Be +2, Si +4, Se +4 and Cl -1. This lists ways in which its elements can be arranged on one framework, each relaxed, atoms and cell together. These energies come from a learned interatomic potential, not from DFT, and are for static structures at zero pressure.

Framework F3 was taken from state S4. In its cell of 33 atoms, Si and Se share sites, which gives 3 arrangements. With the shared sites taken as alike it has space group P1, and 1 symmetry operations map the cell on itself. Symmetry leaves 3 distinct ones, and all were relaxed.

The mean cell, in Å and degrees: a 6.324, b 9.610, c 14.095, α 77.6, β 87.9, γ 82.5
Its other atoms, in fractional coordinates:
Be 0.411 0.488 0.890
Be 0.252 0.492 0.720
Be 0.091 0.491 0.552
Be 0.929 0.496 0.384
Be 0.755 0.504 0.217
Be 0.581 0.563 0.056
Cl 0.518 0.657 0.929
Cl 0.447 0.329 0.007
Cl 0.105 0.540 0.840
Cl 0.556 0.444 0.767
Cl 0.591 0.831 0.672
Cl 0.983 0.054 0.145
Cl 0.026 0.935 0.716
Cl 0.941 0.180 0.921
Cl 0.209 0.650 0.599
Cl 0.136 0.333 0.672
Cl 0.785 0.537 0.507
Cl 0.234 0.448 0.429
Cl 0.328 0.827 0.341
Cl 0.669 0.171 0.610
Cl 0.231 0.054 0.483
Cl 0.472 0.045 0.820
Cl 0.876 0.659 0.268
Cl 0.815 0.339 0.332
Cl 0.445 0.551 0.177
Cl 0.884 0.480 0.090
Cl 0.579 0.915 0.075
Cl 0.392 0.166 0.260
Cl 0.051 0.841 0.993
Cl 0.745 0.953 0.398
The shared sites:
1 0.865 0.019 0.022
2 0.709 0.992 0.721
3 0.433 0.000 0.377

Each line gives the elements on the shared sites in that order, the space group before relaxing if it isn't P1, the number of arrangements that symmetry makes the same as this one, the relaxed volume in Å³/atom, and the energy in meV per atom above the lowest state of Be6Si2SeCl24 that the search found. 

Se Si Si, ×1, 24.24, +0.1
Si Se Si, ×1, 25.23, +10.0
Si Si Se, ×1, 25.11, +8.8

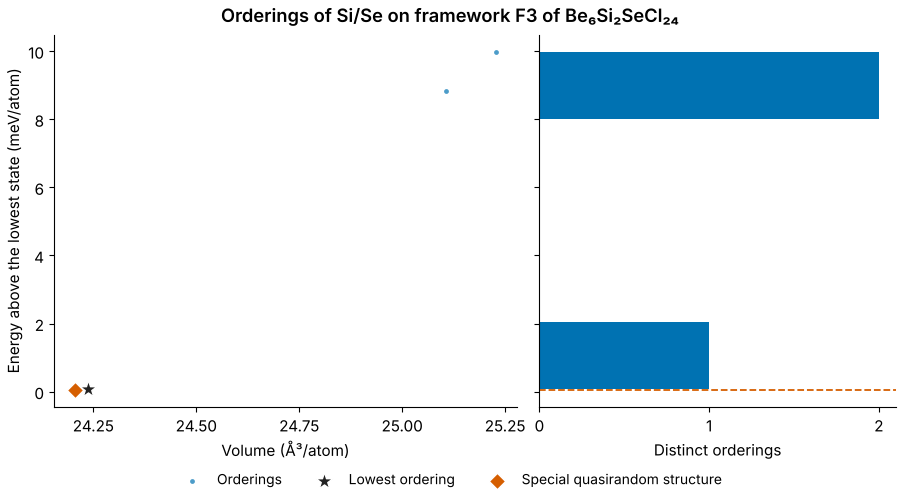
The 3 distinct orderings of Si/Se in the 33-atom cell of framework F3 lie from +0.1 to +10.0 meV/atom once relaxed. The special quasirandom structure lies at 0.0. The mean over all arrangements is +6.3.
